# Thermoelectric transport: NaCr3Cl8O, polymorph F2

The bands are VASP's, in r²SCAN, with a Hubbard U where the polymorph has one.

The nominal charges in NaCr3Cl8O are Na +1, Cr +3, Cl -1 and O -2.

## Thermoelectric transport in NaCr3Cl8O (F2)

The values are those of one ordering, F2-1, which stands for 85% of the polymorph at 300 K. The other orderings are left out, and so is the scattering by disorder. The bands, and any rates of scattering, are those of the calculation of the carriers.

### From the bands alone

The Seebeck coefficient S is the mean entropy that a carrier takes with it, over its charge. It depends on how the time between collisions changes with energy, and not on its size, so with few carriers, all of one kind, the bands nearly settle it. Rigid bands are filled to each doping. Two simple models show how much it hangs on the scattering: one time for all carriers, and a rate in proportion to the density of states, as sound waves give. σ/τ is the conductivity for each second of that one time. A mean S is tr(σS)/tr σ, in which each direction counts by its conductivity, so off-diagonal terms can put it outside the three entries shown. The second model's rate can turn the sign of S, which is that model's doing and no prediction. Where heat excites about as many carriers as the doping gives, electrons and holes cancel in S, which then hangs on the gap and on the ratio of their times.

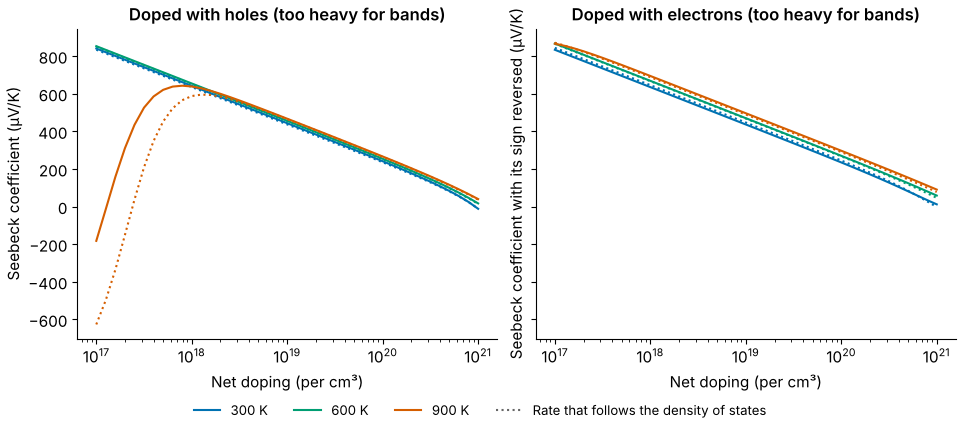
The Seebeck coefficient of NaCr3Cl8O (F2) from its bands alone, for grains side by side. Solid lines give every carrier the same time between collisions, and dotted ones a rate of scattering in proportion to the density of states. Where the carriers are too heavy for bands, the values are only formal.

With holes, which are too heavy for band transport, so that these are formal values, BoltzTraP2's sums give the following, with S in μV/K:

| T (K) | Net doping per cm³ | Fermi level into the band (eV) | S xx | S yy | S zz | Mean S | Mean S in the second model | σ/τ (S/(m s)) |
| --- | --- | --- | --- | --- | --- | --- | --- | --- |
| 300 | 10¹⁷ | −0.226 | +848 | +807 | +802 | +841 | +834 | 5.10×10¹³ |
| 300 | 3×10¹⁷ | −0.198 | +754 | +713 | +707 | +746 | +739 | 1.53×10¹⁴ |
| 300 | 10¹⁸ | −0.167 | +650 | +609 | +603 | +642 | +636 | 5.09×10¹⁴ |
| 300 | 3×10¹⁸ | −0.138 | +555 | +514 | +508 | +547 | +541 | 1.53×10¹⁵ |
| 300 | 10¹⁹ | −0.107 | +451 | +410 | +404 | +443 | +437 | 5.07×10¹⁵ |
| 300 | 3×10¹⁹ | −0.078 | +356 | +314 | +309 | +348 | +342 | 1.50×10¹⁶ |
| 300 | 10²⁰ | −0.045 | +249 | +207 | +202 | +241 | +236 | 4.81×10¹⁶ |
| 300 | 3×10²⁰ | −0.013 | +145 | +101 | +97 | +137 | +134 | 1.27×10¹⁷ |
| 300 | 10²¹ | +0.038 | −6 | −56 | −55 | −12 | −11 | 2.32×10¹⁷ |
| 600 | 10¹⁷ | −0.480 | +856 | +835 | +835 | +853 | +851 | 2.59×10¹³ |
| 600 | 3×10¹⁷ | −0.423 | +762 | +740 | +741 | +758 | +756 | 7.77×10¹³ |
| 600 | 10¹⁸ | −0.361 | +658 | +636 | +637 | +655 | +652 | 2.59×10¹⁴ |
| 600 | 3×10¹⁸ | −0.304 | +563 | +541 | +542 | +560 | +557 | 7.76×10¹⁴ |
| 600 | 10¹⁹ | −0.241 | +459 | +437 | +438 | +456 | +453 | 2.58×10¹⁵ |
| 600 | 3×10¹⁹ | −0.184 | +364 | +342 | +343 | +360 | +358 | 7.65×10¹⁵ |
| 600 | 10²⁰ | −0.120 | +257 | +236 | +237 | +254 | +252 | 2.46×10¹⁶ |
| 600 | 3×10²⁰ | −0.057 | +155 | +134 | +136 | +152 | +149 | 6.55×10¹⁶ |
| 600 | 10²¹ | +0.033 | +19 | +6 | +18 | +17 | +14 | 1.30×10¹⁷ |
| 900 | 10¹⁷ | −0.731 | +756 | −832 | +106 | −182 | −627 | 4.01×10¹³ |
| 900 | 3×10¹⁷ | −0.653 | +733 | −251 | +620 | +507 | +171 | 5.86×10¹³ |
| 900 | 10¹⁸ | −0.561 | +662 | +474 | +649 | +639 | +588 | 1.69×10¹⁴ |
| 900 | 3×10¹⁸ | −0.476 | +572 | +539 | +569 | +568 | +561 | 5.00×10¹⁴ |
| 900 | 10¹⁹ | −0.382 | +469 | +455 | +467 | +467 | +465 | 1.66×10¹⁵ |
| 900 | 3×10¹⁹ | −0.296 | +374 | +362 | +372 | +372 | +370 | 4.93×10¹⁵ |
| 900 | 10²⁰ | −0.200 | +268 | +257 | +267 | +266 | +264 | 1.59×10¹⁶ |
| 900 | 3×10²⁰ | −0.108 | +167 | +157 | +170 | +166 | +164 | 4.28×10¹⁶ |
| 900 | 10²¹ | +0.017 | +40 | +38 | +67 | +40 | +37 | 9.26×10¹⁶ |

With four different tenths of the k-points left out of the fit, the mean S at 300 K and 10¹⁹ holes per cm³ is +443.3, +443.3, +443.3 and +443.3.

With electrons, which are too heavy for band transport, so that these are formal values, BoltzTraP2's sums give the following, with S in μV/K:

| T (K) | Net doping per cm³ | Fermi level into the band (eV) | S xx | S yy | S zz | Mean S | Mean S in the second model | σ/τ (S/(m s)) |
| --- | --- | --- | --- | --- | --- | --- | --- | --- |
| 300 | 10¹⁷ | −0.209 | −808 | −823 | −936 | −834 | −844 | 5.34×10¹⁴ |
| 300 | 3×10¹⁷ | −0.180 | −714 | −728 | −843 | −739 | −749 | 1.60×10¹⁵ |
| 300 | 10¹⁸ | −0.149 | −610 | −624 | −739 | −635 | −646 | 5.34×10¹⁵ |
| 300 | 3×10¹⁸ | −0.121 | −515 | −529 | −645 | −541 | −551 | 1.60×10¹⁶ |
| 300 | 10¹⁹ | −0.089 | −412 | −425 | −542 | −437 | −447 | 5.32×10¹⁶ |
| 300 | 3×10¹⁹ | −0.060 | −317 | −330 | −450 | −341 | −352 | 1.59×10¹⁷ |
| 300 | 10²⁰ | −0.026 | −215 | −224 | −354 | −235 | −245 | 5.18×10¹⁷ |
| 300 | 3×10²⁰ | +0.011 | −132 | −124 | −279 | −133 | −140 | 1.44×10¹⁸ |
| 300 | 10²¹ | +0.073 | −95 | −18 | −164 | −12 | +2 | 2.87×10¹⁸ |
| 600 | 10¹⁷ | −0.460 | −900 | −866 | −1012 | −867 | −865 | 3.04×10¹⁴ |
| 600 | 3×10¹⁷ | −0.403 | −805 | −771 | −918 | −772 | −771 | 9.12×10¹⁴ |
| 600 | 10¹⁸ | −0.341 | −701 | −667 | −814 | −669 | −667 | 3.04×10¹⁵ |
| 600 | 3×10¹⁸ | −0.284 | −607 | −572 | −720 | −574 | −572 | 9.11×10¹⁵ |
| 600 | 10¹⁹ | −0.222 | −503 | −469 | −616 | −470 | −468 | 3.03×10¹⁶ |
| 600 | 3×10¹⁹ | −0.164 | −409 | −374 | −521 | −375 | −373 | 9.00×10¹⁶ |
| 600 | 10²⁰ | −0.100 | −307 | −269 | −417 | −270 | −267 | 2.90×10¹⁷ |
| 600 | 3×10²⁰ | −0.037 | −218 | −172 | −320 | −172 | −167 | 7.89×10¹⁷ |
| 600 | 10²¹ | +0.046 | −129 | −62 | −208 | −59 | −46 | 1.78×10¹⁸ |
| 900 | 10¹⁷ | −0.721 | −385 | −866 | −975 | −866 | −871 | 2.11×10¹⁴ |
| 900 | 3×10¹⁷ | −0.643 | −753 | −796 | −922 | −795 | −790 | 5.71×10¹⁴ |
| 900 | 10¹⁸ | −0.551 | −740 | −696 | −824 | −695 | −688 | 1.88×10¹⁵ |
| 900 | 3×10¹⁸ | −0.465 | −654 | −602 | −730 | −600 | −594 | 5.61×10¹⁵ |
| 900 | 10¹⁹ | −0.372 | −551 | −498 | −626 | −496 | −490 | 1.87×10¹⁶ |
| 900 | 3×10¹⁹ | −0.286 | −456 | −403 | −531 | −401 | −395 | 5.55×10¹⁶ |
| 900 | 10²⁰ | −0.191 | −354 | −299 | −427 | −297 | −290 | 1.80×10¹⁷ |
| 900 | 3×10²⁰ | −0.100 | −261 | −202 | −330 | −200 | −192 | 4.97×10¹⁷ |
| 900 | 10²¹ | +0.012 | −164 | −93 | −220 | −90 | −78 | 1.23×10¹⁸ |

With four different tenths of the k-points left out of the fit, the mean S at 300 K and 10¹⁹ electrons per cm³ is −434.3, −435.8, −435.0 and −434.8.

### Limits

The error bar on a Seebeck coefficient from the bands alone is its largest change when a tenth of the k-points is left out of the fit. That covers the sampling alone, and not the functional or the model. U − J is 2.2 eV on Cr d, as fixed by matching HSE06's moment in this compound. The moments were started parallel, which needn't be the lowest order, and the cell ended with 18.0 μB. That state is kept at every temperature. That parts the two spins' edges by 1184 meV for holes and 1114 meV for electrons. Once heat disorders the moments both spins would count alike, which can double a band's effective density of states and add up to (k/e) ln 2 to the size of its Seebeck coefficient. Any open shell's filling is the one in which the run settled, and wasn't compared with others. No power factor is given. Moments that heat has disordered would scatter the carriers and change their bands, which this calculation leaves out. The holes are so heavy that they may hop, and the Seebeck coefficient of a band then doesn't apply. The electrons are so heavy that they may hop, and the Seebeck coefficient of a band then doesn't apply. The bands are taken as rigid, and as they are at 0 K. Whether the crystal can be doped so far, or survives these temperatures, isn't decided here.
